# Local structure and the atoms' vibrations: BaTi12Zn4, polymorph F1

BaTi12Zn4 is treated as an alloy, with no charges.

The phonons here are calculated in the learned interatomic potential that was used for the structure search.

Total scattering and X-ray absorption fine structure see distances between atoms, blurred by vibration. Neighbours tend to move together, so the blur is less than their separate motions would give. For two atoms joined by the unit vector d, the mean square relative displacement is σ² = d·U₁·d + d·U₂·d − 2⟨(d·u₁)(d·u₂)⟩, where U is an atom's own mean square displacement and the last term is summed over all the phonons with their phases.

Polymorph F1's values are those of ordering F1-64 (Immm, 34 atoms) alone. It stands for 98% of the weight at 300 K, which is its own and that of any other orderings that weren't calculated and are assigned to it. It is periodic, so disorder among the sites isn't included.

## Polymorph F1

The phonons are the learned potential's, from a supercell of 2686 atoms and a mesh of 16×16×2 wave vectors. Distances are those of its static structure, with no thermal expansion.

### Near contacts

Each row is a set of contacts that symmetry makes equal, in the first shell of its two elements. Two elements are listed if their shortest distance is within 1.25 times the larger of their nearest-neighbour distances. A shell ends at the widest gap in their distances that begins within 1.35 times the shortest. σ² is in Å². The last column is the share of the two atoms' separate motion at 300 K that their moving together removes.

| Pair | Length (Å) | In the primitive cell | σ² at 20 K | σ² at 100 K | σ² at 200 K | σ² at 300 K | σ² at 450 K | σ² at 600 K | Correlation |
| --- | --- | --- | --- | --- | --- | --- | --- | --- | --- |
| Ti–Ti | 2.816 | 4 | 0.0034 | 0.0039 | 0.0057 | 0.0079 | 0.0114 | 0.0149 | 41% |
| Ti–Ti | 2.816 | 4 | 0.0034 | 0.0039 | 0.0057 | 0.0079 | 0.0114 | 0.0149 | 41% |
| Ti–Ti | 2.855 | 4 | 0.0032 | 0.0036 | 0.0052 | 0.0071 | 0.0102 | 0.0133 | 45% |
| Ti–Ti | 2.855 | 4 | 0.0032 | 0.0036 | 0.0052 | 0.0071 | 0.0102 | 0.0133 | 45% |
| Ti–Ti | 2.866 | 4 | 0.0033 | 0.0037 | 0.0053 | 0.0073 | 0.0105 | 0.0138 | 43% |
| Ti–Ti | 2.866 | 4 | 0.0033 | 0.0037 | 0.0053 | 0.0073 | 0.0105 | 0.0138 | 43% |
| Ti–Ti | 2.869 | 4 | 0.0036 | 0.0043 | 0.0064 | 0.0089 | 0.0129 | 0.0170 | 47% |
| Ti–Ti | 2.869 | 4 | 0.0036 | 0.0043 | 0.0064 | 0.0089 | 0.0129 | 0.0170 | 47% |
| Ti–Ti | 2.881 | 4 | 0.0035 | 0.0041 | 0.0062 | 0.0086 | 0.0124 | 0.0163 | 46% |
| Ti–Ti | 2.881 | 4 | 0.0035 | 0.0041 | 0.0062 | 0.0086 | 0.0124 | 0.0163 | 46% |
| Ti–Ti | 2.889 | 4 | 0.0034 | 0.0040 | 0.0058 | 0.0080 | 0.0116 | 0.0152 | 44% |
| Ti–Ti | 2.890 | 4 | 0.0034 | 0.0040 | 0.0058 | 0.0080 | 0.0116 | 0.0153 | 43% |
| Ti–Ti | 2.902 | 4 | 0.0034 | 0.0040 | 0.0060 | 0.0083 | 0.0120 | 0.0157 | 42% |
| Ti–Ti | 2.903 | 4 | 0.0037 | 0.0043 | 0.0065 | 0.0091 | 0.0132 | 0.0174 | 33% |
| Ti–Ti | 2.903 | 8 | 0.0032 | 0.0037 | 0.0053 | 0.0073 | 0.0105 | 0.0138 | 39% |
| Ti–Ti | 2.903 | 8 | 0.0036 | 0.0043 | 0.0065 | 0.0091 | 0.0131 | 0.0173 | 44% |
| Ti–Ti | 2.903 | 8 | 0.0034 | 0.0040 | 0.0058 | 0.0081 | 0.0117 | 0.0154 | 45% |
| Ti–Ti | 2.903 | 4 | 0.0034 | 0.0040 | 0.0060 | 0.0083 | 0.0120 | 0.0158 | 42% |
| Ti–Ti | 2.903 | 8 | 0.0033 | 0.0038 | 0.0055 | 0.0075 | 0.0109 | 0.0143 | 39% |
| Ti–Ti | 2.903 | 8 | 0.0034 | 0.0039 | 0.0057 | 0.0079 | 0.0114 | 0.0149 | 38% |
| Ti–Ti | 2.911 | 4 | 0.0035 | 0.0041 | 0.0061 | 0.0084 | 0.0122 | 0.0160 | 36% |
| Ti–Ti | 2.912 | 4 | 0.0035 | 0.0041 | 0.0061 | 0.0084 | 0.0122 | 0.0160 | 36% |
| Ti–Zn | 2.780 | 4 | 0.0031 | 0.0037 | 0.0055 | 0.0077 | 0.0111 | 0.0146 | 45% |
| Ti–Zn | 2.780 | 4 | 0.0031 | 0.0037 | 0.0055 | 0.0076 | 0.0111 | 0.0146 | 45% |
| Ti–Zn | 2.781 | 4 | 0.0031 | 0.0037 | 0.0055 | 0.0076 | 0.0110 | 0.0145 | 44% |
| Ti–Zn | 2.781 | 4 | 0.0031 | 0.0037 | 0.0055 | 0.0077 | 0.0112 | 0.0148 | 45% |
| Ti–Zn | 2.781 | 4 | 0.0031 | 0.0037 | 0.0055 | 0.0076 | 0.0110 | 0.0145 | 44% |
| Ti–Zn | 2.781 | 4 | 0.0031 | 0.0037 | 0.0055 | 0.0077 | 0.0112 | 0.0147 | 45% |
| Ti–Zn | 2.783 | 4 | 0.0038 | 0.0051 | 0.0082 | 0.0118 | 0.0173 | 0.0228 | 46% |
| Ti–Zn | 2.783 | 4 | 0.0038 | 0.0051 | 0.0082 | 0.0118 | 0.0173 | 0.0229 | 46% |
| Ti–Zn | 2.792 | 4 | 0.0032 | 0.0037 | 0.0056 | 0.0079 | 0.0114 | 0.0151 | 44% |
| Ti–Zn | 2.792 | 4 | 0.0032 | 0.0038 | 0.0057 | 0.0079 | 0.0115 | 0.0151 | 44% |
| Ti–Zn | 2.855 | 4 | 0.0034 | 0.0041 | 0.0062 | 0.0088 | 0.0128 | 0.0168 | 37% |
| Ti–Zn | 2.855 | 4 | 0.0034 | 0.0041 | 0.0062 | 0.0088 | 0.0128 | 0.0168 | 37% |
| Ti–Zn | 2.872 | 4 | 0.0033 | 0.0040 | 0.0062 | 0.0087 | 0.0126 | 0.0166 | 36% |
| Ti–Zn | 2.872 | 4 | 0.0033 | 0.0040 | 0.0062 | 0.0087 | 0.0126 | 0.0166 | 36% |
| Ti–Zn | 2.903 | 8 | 0.0036 | 0.0044 | 0.0068 | 0.0096 | 0.0140 | 0.0185 | 30% |
| Ba–Ti | 4.120 | 4 | 0.0043 | 0.0082 | 0.0148 | 0.0217 | 0.0323 | 0.0429 | 13% |
| Ba–Ti | 4.121 | 4 | 0.0043 | 0.0082 | 0.0148 | 0.0217 | 0.0323 | 0.0429 | 13% |
| Zn–Zn | 2.903 | 8 | 0.0040 | 0.0057 | 0.0097 | 0.0140 | 0.0207 | 0.0274 | 16% |
| Ba–Zn | 3.360 | 8 | 0.0036 | 0.0060 | 0.0108 | 0.0158 | 0.0234 | 0.0311 | 46% |
| Ba–Ba | 4.105 | 4 | 0.0034 | 0.0074 | 0.0138 | 0.0205 | 0.0306 | 0.0408 | 28% |
| Ba–Ba | 4.635 | 4 | 0.0040 | 0.0095 | 0.0182 | 0.0270 | 0.0404 | 0.0538 | 14% |

Where a shell is narrow, a measurement sees its thermal σ² and the static variance of its lengths added together. By kind, and split at any gap of over 0.2 Å, these are:

| Pair | Contacts in the primitive cell | Mean length (Å) | Static variance (Å²) | Thermal σ² at 20 K (Å²) | At 300 K | Range of lengths (Å) | Range of σ² at 300 K |
| --- | --- | --- | --- | --- | --- | --- | --- |
| Ti–Ti | 108 | 2.886 | 0.0007 | 0.0034 | 0.0081 | 2.816 to 2.912 | 0.0071 to 0.0091 |
| Ti–Zn | 64 | 2.818 | 0.0022 | 0.0033 | 0.0087 | 2.780 to 2.903 | 0.0076 to 0.0118 |
| Ba–Ti | 8 | 4.120 | 0.0000 | 0.0043 | 0.0217 | 4.120 to 4.121 | 0.0217 to 0.0217 |
| Zn–Zn | 8 | 2.903 | 0.0000 | 0.0040 | 0.0140 | 2.903 to 2.903 | 0.0140 to 0.0140 |
| Ba–Zn | 8 | 3.360 | 0.0000 | 0.0036 | 0.0158 | 3.360 to 3.360 | 0.0158 to 0.0158 |
| Ba–Ba from 4.11 Å | 4 | 4.105 | 0.0000 | 0.0034 | 0.0205 | 4.105 to 4.105 | 0.0205 to 0.0205 |
| Ba–Ba from 4.63 Å | 4 | 4.635 | 0.0000 | 0.0040 | 0.0270 | 4.635 to 4.635 | 0.0270 to 0.0270 |

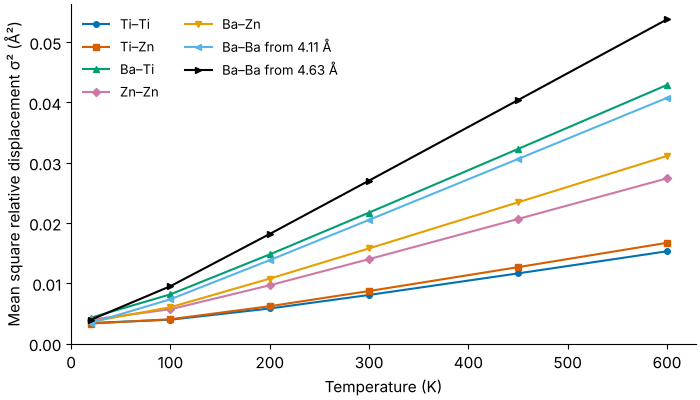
The mean σ² of each kind of near contact in F1. A stiff bond has a small value that rises slowly.

### Pair distribution

Every pair within 13.5 Å adds a Gaussian of variance σ² at its distance. With ρᵢⱼ(r) the pairs of two elements per Å and per atom, each counted from both of its atoms, ρ the atoms per Å³ and w an element's weight, G(r) = Σ wᵢ·wⱼ·ρᵢⱼ(r)/(⟨w⟩²·r) − 4πr·ρ. Here ρ = 1/19.013. For X-rays w is taken as the atomic number. At 300 K, in 1/Å²:

| r (Å) | X-rays |
| --- | --- |
| 1.20 | −0.79 |
| 1.30 | −0.86 |
| 1.40 | −0.93 |
| 1.50 | −0.99 |
| 1.60 | −1.06 |
| 1.70 | −1.12 |
| 1.80 | −1.19 |
| 1.90 | −1.26 |
| 2.00 | −1.32 |
| 2.10 | −1.39 |
| 2.20 | −1.45 |
| 2.30 | −1.52 |
| 2.40 | −1.58 |
| 2.50 | −1.61 |
| 2.60 | −1.05 |
| 2.70 | 2.27 |
| 2.80 | 8.31 |
| 2.90 | 8.96 |
| 3.00 | 2.69 |
| 3.10 | −1.14 |
| 3.20 | −1.54 |
| 3.30 | −1.17 |
| 3.40 | −1.20 |
| 3.50 | −1.72 |
| 3.60 | −2.13 |
| 3.70 | −2.09 |
| 3.80 | −1.61 |
| 3.90 | −0.55 |
| 4.00 | 1.14 |
| 4.10 | 1.93 |
| 4.20 | 0.38 |
| 4.30 | −1.58 |
| 4.40 | −2.40 |
| 4.50 | −2.46 |
| 4.60 | −2.11 |
| 4.70 | −0.95 |
| 4.80 | 2.00 |
| 4.90 | 6.66 |
| 5.00 | 7.92 |
| 5.10 | 2.78 |
| 5.20 | −1.87 |
| 5.30 | −3.17 |
| 5.40 | −3.14 |
| 5.50 | −2.19 |
| 5.60 | −0.19 |
| 5.70 | 1.81 |
| 5.80 | 1.74 |
| 5.90 | −0.61 |
| 6.00 | −2.32 |
| 6.10 | −2.21 |
| 6.20 | −1.05 |
| 6.30 | 0.67 |
| 6.40 | 2.81 |
| 6.50 | 3.09 |
| 6.60 | 0.32 |
| 6.70 | −2.01 |
| 6.80 | −2.44 |
| 6.90 | −1.73 |
| 7.00 | −1.16 |
| 7.10 | −1.88 |
| 7.20 | −2.77 |
| 7.30 | −1.67 |
| 7.40 | 1.87 |
| 7.50 | 6.47 |
| 7.60 | 8.50 |
| 7.70 | 5.04 |
| 7.80 | −0.41 |
| 7.90 | −3.12 |
| 8.00 | −3.54 |

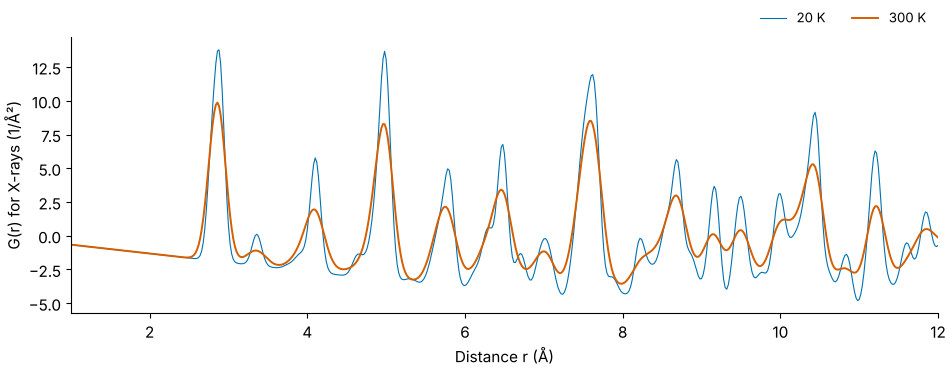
The reduced pair distribution function of F1 at 20 and 300 K, weighted for X-rays. The peaks' widths come from harmonic vibration alone, with no instrument's blur.

### Kinetic energies and isotopes

An atom's kinetic energy K is half of its share of every mode's energy, and its mean force constant is its mass times its mean square angular frequency. K exceeds the classical 3kT/2 by an amount that, when hot, goes as the force constant over the mass, so among one element's sites the stiffest draws the heavy isotopes most. Modes too soft to count elsewhere are given their classical energy here. For a nominal isotope one unit heavier than the element's mean mass m, whether or not it has one, ln β = (K/kT − 3/2)/(m + 1), to first order in the mass. For the first site below at 300 K that is (41.493/25.852 − 1.5)/(47.87 + 1) = 2.15×10⁻³. Between two phases at equilibrium the difference of their 1000 ln β is the vibrational part of the fractionation, per thousand. In the heaviest elements the nucleus's size matters more.

| Element | Atoms | Nearest neighbour (Å) | K at 20 K (meV) | K at 300 K | K at 600 K | Force constant (N/m) | 1000 ln β at 300 K | At 600 K |
| --- | --- | --- | --- | --- | --- | --- | --- | --- |
| Ti | 1 | 2.816 | 17.317 | 41.493 | 78.931 | 105 | 2.15 | 0.54 |
| Ti | 2 | 2.781 | 19.381 | 42.159 | 79.273 | 131 | 2.68 | 0.68 |
| Ti | 2 | 2.783 | 16.789 | 41.355 | 78.861 | 99 | 2.04 | 0.52 |
| Ti | 2 | 2.869 | 17.506 | 41.573 | 78.972 | 108 | 2.21 | 0.56 |
| Ti | 2 | 2.780 | 19.070 | 42.032 | 79.207 | 126 | 2.58 | 0.65 |
| Ti | 2 | 2.855 | 18.147 | 41.753 | 79.064 | 115 | 2.35 | 0.60 |
| Ti | 2 | 2.816 | 17.224 | 41.448 | 78.908 | 103 | 2.11 | 0.53 |
| Ti | 1 | 2.816 | 17.319 | 41.493 | 78.931 | 105 | 2.15 | 0.54 |
| Ti | 2 | 2.792 | 19.248 | 42.137 | 79.262 | 130 | 2.66 | 0.68 |
| Ti | 2 | 2.783 | 16.793 | 41.357 | 78.861 | 99 | 2.04 | 0.52 |
| Ti | 2 | 2.881 | 17.672 | 41.625 | 78.999 | 110 | 2.25 | 0.57 |
| Ti | 2 | 2.781 | 19.038 | 42.022 | 79.202 | 126 | 2.57 | 0.65 |
| Ti | 2 | 2.855 | 18.145 | 41.752 | 79.064 | 115 | 2.35 | 0.60 |
| Zn | 2 | 2.780 | 13.760 | 40.541 | 78.446 | 93 | 1.03 | 0.26 |
| Zn | 2 | 2.855 | 14.075 | 40.560 | 78.455 | 93 | 1.04 | 0.26 |
| Zn | 2 | 2.780 | 13.758 | 40.541 | 78.446 | 93 | 1.03 | 0.26 |
| Zn | 2 | 2.783 | 10.486 | 39.807 | 78.074 | 54 | 0.60 | 0.15 |
| Ba | 2 | 3.360 | 6.559 | 39.169 | 77.752 | 43 | 0.11 | 0.03 |

## Limits

The motion is harmonic, so the peaks are symmetric. These values have no error bar of their own. No G(r) is given for neutrons, since the mean scattering length that divides it is near zero or isn't tabulated.
